# The statistical mechanics of K2CrPdO5

The nominal charges in K2CrPdO5 are K +1, Cr +6, Pd +2 and O -2. This works out the orderings within each of its polymorphs, which polymorph is lowest at each temperature, and whether it would split into other compounds. These energies come from a learned interatomic potential, not from DFT, and are for static structures at zero pressure. Heights are in meV per atom above the lowest state that the search found. A structure is given by its space group, its conventional cell in Å and degrees, and one atom of each site, with its Wyckoff position and fractional coordinates. Wave vectors and meshes refer to the primitive cell that was calculated, which isn't always the one printed. An atom's neighbours are those within 1.2 times the distance of its nearest, with each distance scaled by the two atoms' covalent radii, and any within the sum of those radii.

## Exchanges

The energy in eV to exchange two atoms and relax, from the cheapest to the dearest exchange tried:
In S1, in a cell of 36 atoms: K with Cr, 4.38 to 9.36; K with Pd, 1.29 to 3.19; Cr with Pd, 3.71 to 7.12.
In S2, in a cell of 36 atoms: K with Cr, 4.99 to 10.02; K with Pd, 1.22 to 3.54; Cr with Pd, 3.67 to 6.98.
In S3, in a cell of 36 atoms: K with Cr, 3.28 to 10.33; K with Pd, 2.54 to 3.09; Cr with Pd, 3.40 to 7.06.
In S4, in a cell of 36 atoms: K with Cr, 5.55 to 9.82; K with Pd, 1.05 to 3.80; Cr with Pd, 3.17 to 7.15.
In S5, in a cell of 36 atoms: K with Cr, 4.99 to 9.41; K with Pd, 2.41 to 3.50; Cr with Pd, 3.58 to 7.18.
In S6, in a cell of 36 atoms: K with Cr, 4.23 to 10.23; K with Pd, 1.64 to 3.79; Cr with Pd, 3.76 to 7.20.
In S7, in a cell of 36 atoms: K with Cr, 5.06 to 9.81; K with Pd, 0.96 to 3.24; Cr with Pd, 3.46 to 7.02.
In S8, in a cell of 36 atoms: K with Cr, 3.75 to 9.99; K with Pd, 1.18 to 2.96; Cr with Pd, 3.36 to 7.10.
In S9, in a cell of 36 atoms: K with Cr, 3.97 to 10.29; K with Pd, 1.42 to 3.16; Cr with Pd, 3.53 to 6.93.
In S10, in a cell of 36 atoms: K with Cr, 4.83 to 9.53; K with Pd, 1.45 to 2.94; Cr with Pd, 3.53 to 7.04.
In S11, in a cell of 36 atoms: K with Cr, 3.91 to 9.48; K with Pd, 1.58 to 3.06; Cr with Pd, 3.65 to 6.98.
In S12, in a cell of 36 atoms: K with Cr, 3.61 to 9.72; K with Pd, 1.08 to 3.27; Cr with Pd, 3.39 to 6.87.

## Competing phases

144 phases of these elements were relaxed in the same potential. They are known or predicted structures, some with an element swapped. The lowest mixture of them with the composition K2CrPdO5, by shares of the atoms, with formation energies in eV per atom:
0.7778 of K2CrO4 (P21/c), -2.0253
0.2222 of PdO (P42/mmc), -0.5605
The mixture's formation energy is -1.6998 and that of the lowest state of K2CrPdO5 is -1.5936 eV per atom, so the crystal lies 106.2 meV/atom above the mixture at 0 K, without zero-point energy. At 0 K in this potential, K2CrPdO5 is unstable against decomposition into K2CrO4 and PdO. A competing phase that the list lacks would raise that height.

Other phases, with the space group that each started in, its formation energy in eV per atom and its height in meV per atom above that mixture's plane, which isn't unique, as the mixture has fewer phases than elements:
CrPdO2 (R-3m) -1.581, 0
Pd (Fm-3m) 0.000, 0
K2CrO4 (Pnma) -2.025, 0
K2CrO4 (C2/m) -2.017, +8
Pd (P63/mmc) 0.014, +14
Cr2O3 (R-3c) -2.282, +23
Pd (P63/mmc) 0.030, +30
Cr2O3 (Pbcn) -2.238, +67
Cr2O3 (Ia-3) -2.227, +78
K2Cr2O7 (P-1) -1.886, +80
K2Cr2O7 (C2/c) -1.885, +80
KCr4O8 (I4/m) -2.080, +82
K2Cr2O7 (P-1) -1.884, +82
KCr3O5 (C2/m) -2.211, +83
KCr5O8 (C2/m) -2.214, +85
Cr3O5 (C2/c) -2.140, +91
Cr2O3 (R-3) -2.212, +93
K2Cr2O7 (C2/m) -1.859, +107
Cr4O7 (P-1) -2.086, +111
Cr5O9 (P-1) -2.057, +121
K2Cr3O9 (P21/m) -1.875, +121
Cr6O11 (P-1) -2.040, +126
K2Cr3O6 (C2/m) -2.106, +129
KCr2O4 (P-1) -2.078, +129
Cr7O13 (P-1) -2.028, +129
KCr3O8 (C2/m) -1.865, +137
KCrO3 (Pbcm) -1.910, +140
CrO2 (P42/mnm) -1.962, +146
CrO2 (Pnnm) -1.962, +146
CrO2 (P-421m) -1.962, +146
K4Cr2O7 (C2/m) -1.949, +146
KPd2O3 (R-3m) -0.882, +147
Cr6O11 (P63/mmc) -2.005, +161
K2Cr3O10 (P21/c) -1.774, +164
K3Cr2O8 (P21/m) -1.797, +168
K3Cr2O8 (P21/m) -1.796, +169
K3CrO4 (Pnma) -1.952, +171
KCr2O4 (Pnma) -2.030, +178
KCr4O8 (C2/m) -1.969, +192
K3Cr5O14 (P31m) -1.831, +193
K2Pd3O4 (Immm) -0.925, +197
KCrO2 (P63/mmc) -2.080, +203
KCrO2 (R-3m) -2.079, +204
K2CrO3 (C2/c) -1.972, +204
Pd7O8 (Pm-3) -0.392, +206
K2Cr4O13 (Pc) -1.713, +209
KCr3O8 (P21/m) -1.789, +212
KPd3O4 (Pm-3n) -0.698, +213
K3CrO4 (I-42m) -1.889, +234
CrO2 (Pnma) -1.866, +242
K2CrO3 (C2/c) -1.917, +259
Cr5O12 (Pbcn) -1.727, +265
Pd2O3 (Cmmm) -0.407, +266
Cr2PdO6 (Pnnm) -1.377, +277
KPd2O4 (Pmmn) -0.753, +288
CrPdO4 (I41md) -1.136, +292
Cr2O5 (Pmmn) -1.669, +298
KPd4O8 (C2/m) -0.603, +302
Cr3O4 (I41/amd) -2.083, +306
K2Pd3O7 (Pnma) -0.814, +308
K2Pd5O10 (P-1) -0.678, +312
Cr8O21 (P-1) -1.620, +318
Cr2O5 (Cmcm) -1.647, +320
K3Pd2O4 (Cmcm) -1.107, +327
Pd3O4 (Pm-3n) -0.311, +330
CrPdO4 (Cmcm) -1.095, +333
KPd4O8 (R-3m) -0.559, +347
Cr2O5 (P-1) -1.615, +352
Cr3O8 (Pnnm) -1.572, +356
Cr3O8 (C2/m) -1.558, +370
K2PdO2 (Immm) -1.189, +382
CrPd8 (I4/mmm) -0.071, +382
KPdO2 (Cmcm) -0.874, +388
KPd16O32 (P2/m) -0.401, +388
K4CrO4 (P-1) -1.805, +394
K2PdO3 (P63/mcm) -1.096, +400
CrO3 (Ama2) -1.461, +400
CrO3 (C2/c) -1.456, +405
Cr3O8 (C2/m) -1.517, +412
PdO2 (P63mc) -0.335, +412
PdO2 (P-3m1) -0.335, +413
PdO2 (Pnnm) -0.324, +424
CrO3 (P-1) -1.417, +444
PdO2 (P42/mnm) -0.276, +472
K4CrO4 (Cmcm) -1.705, +493
K3CrO3 (P21/c) -1.671, +595
CrPd5 (P-62m) -0.063, +617
Cr3Pd13 (Amm2) -0.082, +684
K2PdO6 (R-3) -0.657, +714
KO (Cmce) -1.216, +747
KO (Immm) -1.215, +748
KO (P-62m) -1.196, +768
K3PdO2 (P41212) -1.007, +770
KO2 (Immm) -0.906, +777
KPd3 (R-3m) 0.076, +778
KO2 (C2/m) -0.903, +780
KO2 (I4/mmm) -0.903, +780
KO2 (P21/c) -0.894, +788
K2O3 (I-43d) -0.999, +796
CrPd3 (Pm-3m) -0.117, +903
CrPd3 (I4/mmm) -0.108, +912
KO3 (I4/mcm) -0.628, +914
CrPd3 (I4/mmm) -0.100, +920
CrPd3 (P63/mmc) -0.097, +923
KO3 (Imm2) -0.613, +930
KPd2 (Fd-3m) 0.012, +947
KO4 (Immm) -0.486, +972
K4PdO2 (R-3m) -0.940, +984
K2O9 (P21/c) -0.427, +1001
K2O (Fm-3m) -1.182, +1063
K2O (Pbca) -1.182, +1063
K2O (Immm) -1.182, +1063
KO8 (P1) -0.233, +1075
KO8 (Cm) -0.214, +1094
KO8 (C2) -0.200, +1108
O2 (C2/m) 0.000, +1121
O2 (P41212) 0.000, +1121
Cr3Pd7 (C2/m) -0.102, +1122
K2Pd3 (Immm) 0.084, +1206
CrPd2 (Pnma) -0.093, +1267
CrPd2 (Immm) -0.085, +1276
Cr11Pd21 (P4/mmm) -0.098, +1304
K3O (P-1) -0.850, +1535
K3O (P63/mcm) -0.826, +1559
K9O2 (P21/m) -0.622, +1878
CrPd (P4/mmm) -0.004, +2036
K6O (P63/m) -0.488, +2077
CrPd (Pm-3m) 0.037, +2077
K13O2 (P-1) -0.443, +2138
K7O (P-6m2) -0.414, +2181
K (Fm-3m) 0.000, +2806
K (R-3m) 0.001, +2807
K (P63/mmc) 0.001, +2807
K (Im-3m) 0.003, +2809
Cr (Im-3m) 0.000, +4081
Cr (Pm-3n) 0.131, +4212
Cr (Cmcm) 0.366, +4447

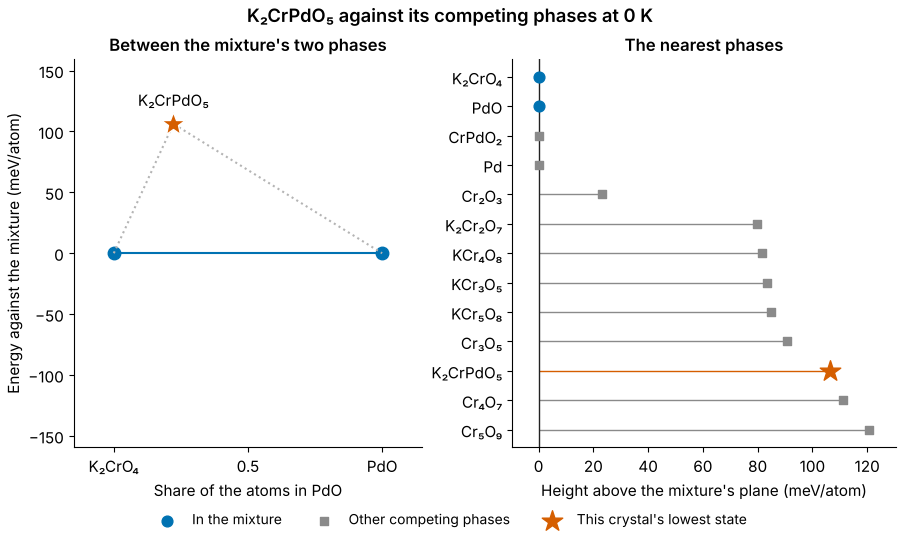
At 0 K the lowest state of K2CrPdO5 lies 106.2 meV/atom above the lowest mixture of the competing phases that were tried, which by shares of the atoms is 78% K2CrO4 and 22% PdO. On the right, the lowest form of each nearby phase is set against a plane through the mixture's energies. With fewer phases than elements that plane isn't unique, so the other phases' heights depend on its choice.

## The polymorphs against temperature

A polymorph is one ordered structure, or one framework with all its orderings, and states of nearly the same structure count as one. Its free energy is its static energy, with the free energy of its own orderings if it has any, plus harmonic vibrations, which for a framework are interpolated between those of up to three orderings. The symmetry copies of a framework's lowest ordering don't count as entropy in it. Polymorphs don't mix: at each temperature the crystal takes the one of lowest free energy. The harmonic estimate flatters floppy frameworks, above all when hot, and knows nothing of melting. Orderings are worked out for only a few frameworks at most, so any other polymorph has no entropy of mixing, and its free energy is an upper bound.

The polymorphs in order of free energy at 300 K, with the space group (at a tolerance of its own, so it can differ from the other tables') and the volume in Å³/atom of the lowest state, and the energy in meV per atom above the products: static, and then the free energy at 100, 300, 600 and 900 K:
S1, P21, 16.99: +106.2; +104.3, +103.2, +101.0, +98.7
S2, P-1, 16.94: +108.4; +106.3, +104.8, +102.3, +99.6
S3, P1, 16.87: +109.2; +107.4, +106.4, +104.6, +102.6
S6, P1, 17.23: +110.1; +108.2, +107.0, +104.8, +102.4
S10, P1, 17.18: +112.2; +109.5, +107.0, +102.8, +98.4
S4, P1, 17.01: +109.5; +107.8, +107.0, +105.5, +103.7
S5, P21, 17.44: +109.8; +108.1, +107.3, +105.7, +104.0
S9, P1, 17.17: +111.5; +109.2, +107.5, +104.4, +101.1
S8, P1, 16.95: +111.0; +109.1, +108.0, +106.0, +103.7
S7, P21, 17.03: +110.9; +109.2, +108.3, +106.6, +104.8
S11, P1, 17.48: +112.8; +110.6, +109.0, +106.1, +103.1
S15, P-1, 18.16: +114.0; +111.6, +109.5, +105.9, +102.1
S12, P-1, 16.84: +113.5; +111.5, +110.1, +107.6, +105.0
S24, P1, 18.19: +117.2; +114.2, +111.3, +106.5, +101.4
S32, P1, 18.12: +117.8; +114.7, +111.3, +105.8, +100.0
S27, P1, 18.13: +117.3; +114.4, +111.6, +107.0, +102.1
S43, P21/m, 15.28: +119.2; +116.9, +116.5, +115.0, +113.3
S179, P21/c, 15.48: +138.1; +136.9, +138.5, +140.3, +141.9

Would K2CrPdO5 split into other compounds? At each temperature in K, its lowest polymorph, that polymorph's free energy in meV per atom above the products', so that it splits where this is positive, and the reaction:
0 (static): S1, +106.2; K2CrPdO5 → K2CrO4 + PdO
100: S1, +104.3; K2CrPdO5 → K2CrO4 + PdO
200: S1, +103.8; K2CrPdO5 → K2CrO4 + PdO
300: S1, +103.2; K2CrPdO5 → K2CrO4 + PdO
450: S1, +102.1; K2CrPdO5 → K2CrO4 + PdO
600: S1, +101.0; K2CrPdO5 → K2CrO4 + PdO
750: S1, +99.9; K2CrPdO5 → K2CrO4 + PdO
900: S10, +98.4; K2CrPdO5 → K2CrO4 + PdO

In this potential, at 100, 200, 300, 450, 600, 750 and 900 K K2CrPdO5 is unstable, and would split into K2CrO4 and PdO. The products are the lowest mixture of the competing phases at each temperature, as ordered harmonic solids or ideal gases at 1 bar. There are no liquids, so a temperature at which a gas appears is rough. They form no solid solutions, which flatters a hot crystal. Nothing here says how fast it would split.

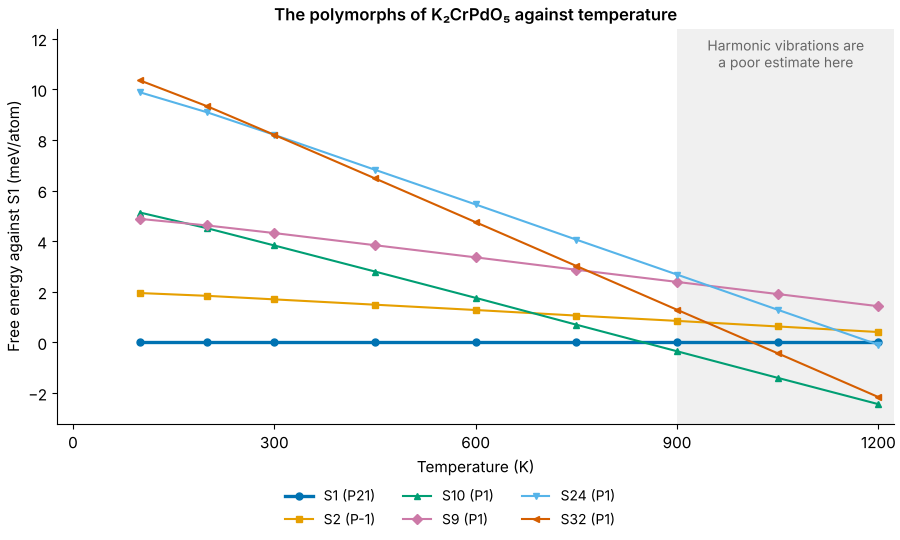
The free energies of the 6 polymorphs that come nearest to the lowest at some temperature up to 900 K, each with harmonic vibrations and any orderings of its own. The lowest is S1 from 100 to 750 K and S10 at 900 K. The next is S2 at 300 K, 1.7 meV/atom higher, and S1 at 900 K, 0.3 meV/atom higher.

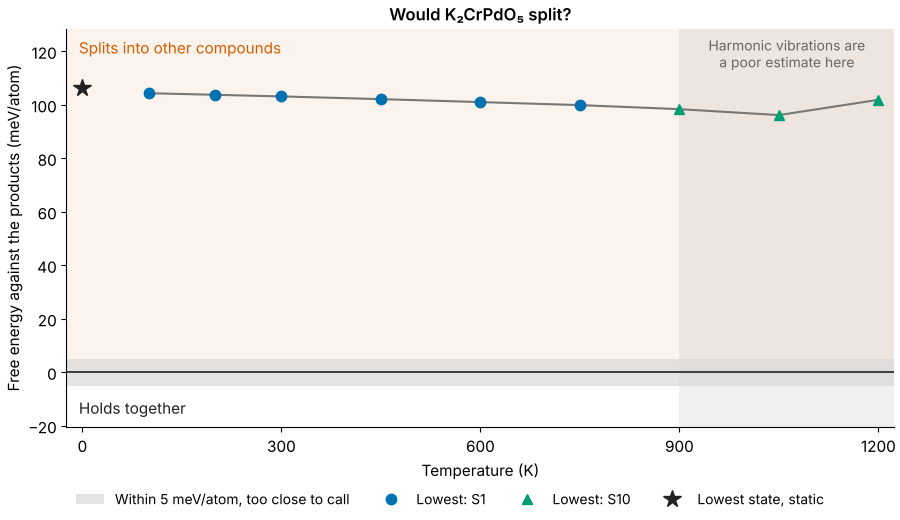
The free energy of the lowest polymorph against the lowest products at each temperature, in the learned potential with harmonic vibrations on both sides. It lies at +103.2 meV/atom at 300 K and +98.4 at 900 K. The products are K2CrO4 and PdO at 300 K, and the same at 900 K. By 1200 K they are K2CrO4, Pd and O2 gas. They form no solid solutions, and nothing is allowed to melt.
